# Raman spectra of a single crystal: Na2Li3In2Cu3Ag2Sn4S2O12, polymorph F1

The nominal charges in Na2Li3In2Cu3Ag2Sn4S2O12 are Na +1, Li +1, In +1, Cu +1, Ag +1, Sn +4, S -2 and O -2.

The state of this polymorph that was run is F1-1.

The modes are from r²SCAN+rVV10, and the response to a field from r²SCAN, in our DFT code.

A single crystal shows a mode's Raman tensor entry by entry. With the laser polarised along i and the analyser along j, a line's area goes as the square of the entry ij, summed over a degenerate mode's partners, times (ν₀ − ν)⁴ (n + 1)/ν, as in a powder. The tensors are those calculated for the Raman spectrum, in the Cartesian axes of the relaxed cell, and are printed in its log.

The largest area is that of the mode at 119 cm⁻¹ (A) in the geometry xx, where the squared entry is 204.1429 Å⁴/amu. With that as 100, at 532 nm and 300 K, the areas are:

| cm⁻¹ | Symmetry | xx | yy | zz | yz | xz | xy |
| --- | --- | --- | --- | --- | --- | --- | --- |
| 38.1 | A | 2.5 | 0.1 | 0.7 | 2.2 | 0.1 | 0.6 |
| 54.7 | A | 3.2 | 0.0 | 0.0 | 0.0 | 0.0 | 0.1 |
| 56.5 | A | 18.4 | 0.0 | 0.2 | 0.1 | 0.2 | 0.0 |
| 61.0 | A | 2.4 | 0.0 | 0.0 | 0.0 | 0.1 | 0.0 |
| 68.3 | A | 0.7 | 0.0 | 0.4 | 0.5 | 0.1 | 0.0 |
| 77.0 | A | 17.4 | 0.0 | 0.1 | 0.0 | 0.9 | 0.1 |
| 80.1 | A | 70.2 | 0.2 | 0.8 | 0.2 | 0.1 | 0.0 |
| 84.2 | A | 0.1 | 0.1 | 0.4 | 0.0 | 0.0 | 0.0 |
| 89.2 | A | 0.4 | 0.1 | 0.0 | 0.2 | 0.1 | 0.2 |
| 91.0 | A | 1.7 | 0.0 | 0.2 | 0.0 | 1.5 | 0.1 |
| 97.0 | A | 14.9 | 0.2 | 0.2 | 0.2 | 1.1 | 0.0 |
| 97.9 | A | 0.1 | 0.0 | 0.1 | 0.0 | 0.2 | 0.0 |
| 101.5 | A | 5.9 | 0.3 | 0.0 | 0.1 | 0.0 | 0.0 |
| 104.0 | A | 2.4 | 0.0 | 0.0 | 0.0 | 0.4 | 0.0 |
| 109.0 | A | 12.2 | 0.0 | 0.0 | 0.0 | 0.0 | 0.0 |
| 119.3 | A | 100.0 | 0.1 | 0.8 | 0.0 | 0.3 | 0.0 |
| 126.5 | A | 13.3 | 0.1 | 0.0 | 0.0 | 0.0 | 0.0 |
| 131.0 | A | 1.4 | 0.0 | 0.0 | 0.0 | 0.3 | 0.0 |
| 131.7 | A | 17.3 | 0.2 | 0.2 | 0.2 | 0.1 | 0.0 |
| 135.1 | A | 29.1 | 0.0 | 0.3 | 0.0 | 0.2 | 0.0 |
| 141.9 | A | 7.0 | 0.0 | 0.1 | 0.1 | 0.6 | 0.0 |
| 143.1 | A | 5.8 | 0.0 | 0.3 | 0.0 | 0.0 | 0.0 |
| 147.6 | A | 7.4 | 0.0 | 0.0 | 0.0 | 0.1 | 0.1 |
| 152.2 | A | 30.8 | 0.3 | 0.2 | 0.0 | 0.4 | 0.1 |
| 158.6 | A | 0.2 | 0.2 | 0.4 | 0.2 | 0.0 | 0.0 |
| 165.0 | A | 3.6 | 0.1 | 0.0 | 0.1 | 0.0 | 0.0 |
| 172.2 | A | 0.0 | 0.0 | 0.1 | 0.0 | 0.1 | 0.1 |
| 181.9 | A | 12.8 | 0.1 | 0.8 | 0.0 | 0.1 | 0.0 |
| 185.3 | A | 41.6 | 0.0 | 1.2 | 0.0 | 0.1 | 0.0 |
| 189.3 | A | 4.2 | 0.2 | 0.1 | 0.0 | 0.0 | 0.0 |
| 191.8 | A | 39.4 | 0.1 | 0.5 | 0.0 | 0.1 | 0.0 |
| 200.2 | A | 0.8 | 0.0 | 0.4 | 0.0 | 0.2 | 0.0 |
| 205.5 | A | 0.7 | 0.0 | 0.0 | 0.0 | 0.0 | 0.0 |
| 206.3 | A | 1.7 | 0.1 | 0.3 | 0.0 | 0.2 | 0.0 |
| 210.5 | A | 1.8 | 0.0 | 0.2 | 0.0 | 0.1 | 0.0 |
| 221.0 | A | 1.7 | 0.0 | 0.0 | 0.0 | 0.1 | 0.0 |
| 224.1 | A | 3.2 | 0.1 | 0.3 | 0.0 | 0.3 | 0.0 |
| 226.1 | A | 0.5 | 0.0 | 0.1 | 0.0 | 0.0 | 0.0 |
| 235.9 | A | 0.0 | 0.0 | 0.0 | 0.0 | 0.0 | 0.3 |
| 244.7 | A | 6.0 | 0.0 | 0.3 | 0.0 | 0.0 | 0.0 |
| 247.5 | A | 2.2 | 0.1 | 0.0 | 0.1 | 0.2 | 0.0 |
| 252.6 | A | 0.4 | 0.0 | 0.0 | 0.0 | 0.0 | 0.0 |
| 259.1 | A | 1.7 | 0.1 | 0.8 | 0.0 | 0.0 | 0.0 |
| 268.7 | A | 1.1 | 0.0 | 0.1 | 0.0 | 0.1 | 0.0 |
| 274.0 | A | 1.3 | 0.0 | 0.1 | 0.0 | 0.1 | 0.0 |
| 281.6 | A | 2.4 | 0.6 | 1.5 | 0.0 | 0.1 | 0.0 |
| 291.4 | A | 0.8 | 0.0 | 0.1 | 0.0 | 0.0 | 0.0 |
| 300.7 | A | 0.0 | 0.0 | 0.1 | 0.4 | 0.3 | 0.0 |
| 307.7 | A | 3.1 | 0.3 | 0.4 | 0.0 | 0.0 | 0.0 |
| 312.8 | A | 0.1 | 0.1 | 0.0 | 0.0 | 0.0 | 0.0 |
| 325.7 | A | 0.6 | 0.1 | 0.0 | 0.0 | 0.1 | 0.0 |
| 326.6 | A | 0.4 | 0.1 | 0.1 | 0.0 | 0.0 | 0.0 |
| 334.8 | A | 0.1 | 0.0 | 0.1 | 0.0 | 0.0 | 0.0 |
| 344.3 | A | 5.0 | 0.1 | 0.0 | 0.0 | 0.1 | 0.0 |
| 357.3 | A | 0.1 | 0.0 | 0.0 | 0.0 | 0.0 | 0.0 |
| 376.9 | A | 0.3 | 0.0 | 0.1 | 0.0 | 0.0 | 0.0 |
| 383.3 | A | 0.4 | 0.0 | 0.5 | 0.1 | 0.1 | 0.0 |
| 407.3 | A | 0.1 | 0.0 | 0.2 | 0.0 | 0.0 | 0.0 |
| 420.9 | A | 0.3 | 0.0 | 0.0 | 0.0 | 0.1 | 0.0 |
| 425.1 | A | 3.1 | 0.0 | 0.0 | 0.0 | 0.0 | 0.0 |
| 436.3 | A | 0.9 | 0.0 | 0.0 | 0.0 | 0.1 | 0.0 |
| 441.7 | A | 0.6 | 0.0 | 0.1 | 0.0 | 0.0 | 0.0 |
| 448.8 | A | 1.4 | 0.0 | 0.0 | 0.0 | 0.1 | 0.0 |
| 453.4 | A | 0.1 | 0.0 | 0.0 | 0.0 | 0.0 | 0.0 |
| 459.7 | A | 0.1 | 0.1 | 0.0 | 0.0 | 0.0 | 0.0 |
| 464.5 | A | 0.4 | 0.2 | 0.0 | 0.0 | 0.0 | 0.0 |
| 469.9 | A | 0.3 | 0.3 | 0.3 | 0.0 | 0.0 | 0.0 |
| 471.8 | A | 0.2 | 0.0 | 0.0 | 0.0 | 0.1 | 0.0 |
| 478.4 | A | 1.0 | 0.0 | 0.0 | 0.0 | 0.1 | 0.0 |
| 502.6 | A | 2.2 | 0.0 | 0.2 | 0.0 | 0.1 | 0.0 |
| 506.5 | A | 5.2 | 0.4 | 0.4 | 0.0 | 0.2 | 0.0 |
| 509.5 | A | 0.0 | 0.1 | 0.0 | 0.0 | 0.1 | 0.0 |
| 511.6 | A | 0.1 | 0.0 | 0.0 | 0.0 | 0.1 | 0.0 |
| 526.8 | A | 1.5 | 0.1 | 0.0 | 0.0 | 0.0 | 0.0 |
| 529.4 | A | 0.4 | 0.2 | 0.1 | 0.0 | 0.1 | 0.0 |
| 538.0 | A | 0.2 | 0.0 | 0.1 | 0.0 | 0.3 | 0.0 |
| 540.4 | A | 0.2 | 0.0 | 0.0 | 0.0 | 0.0 | 0.0 |
| 558.6 | A | 0.8 | 0.1 | 0.2 | 0.0 | 0.0 | 0.0 |
| 564.2 | A | 3.5 | 1.4 | 1.8 | 0.1 | 0.4 | 0.0 |
| 571.6 | A | 1.1 | 0.8 | 1.1 | 0.0 | 0.2 | 0.0 |
| 597.5 | A | 0.6 | 0.6 | 0.9 | 0.1 | 0.1 | 0.0 |
| 604.5 | A | 0.5 | 0.0 | 0.0 | 0.0 | 0.0 | 0.0 |
| 617.3 | A | 0.1 | 0.2 | 0.0 | 0.0 | 0.0 | 0.0 |
| 620.8 | A | 0.3 | 0.7 | 1.0 | 0.0 | 0.0 | 0.0 |
| 630.1 | A | 0.9 | 0.5 | 0.1 | 0.0 | 0.1 | 0.0 |
| 645.0 | A | 0.2 | 0.0 | 0.2 | 0.0 | 0.0 | 0.0 |
| 656.4 | A | 0.1 | 0.1 | 0.2 | 0.0 | 0.1 | 0.0 |

The polar modes' values are for transverse waves, and a geometry that makes a longitudinal or an oblique wave would shift them.

The Raman tensors are static ones, which hold for a laser well below the crystal's electronic transitions. On its k-mesh, r²SCAN+rVV10 gives a gap of 0.69 eV and a smallest direct gap of 0.74 eV. The r²SCAN run for the field gives a gap of 0.70 eV on its own mesh. HSE06 gives 1.18 eV, on the mesh of its run in a field. The laser's 2.33 eV is above every gap calculated here, so the crystal is likely to absorb the light and scatter it resonantly.

These gaps are only a guide to where absorption starts, since semilocal functionals tend to make gaps too small, a k-mesh can miss the band edges, and excitons are left out. The modes' frequencies and symmetries don't depend on the laser, but the strengths are those of scattering far from resonance, and a spectrum measured with this laser may have different ones.

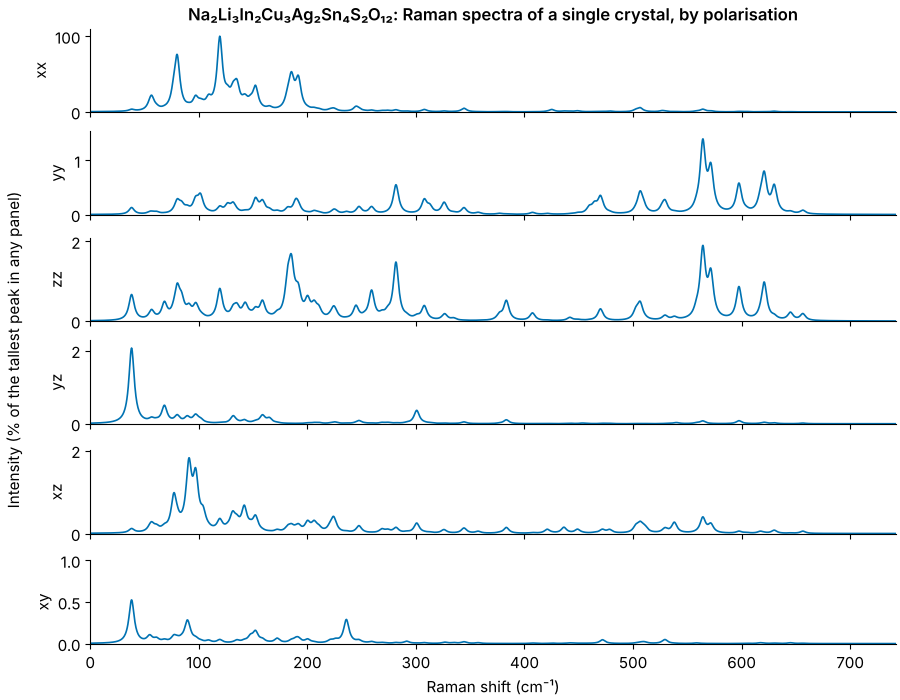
The Raman spectra of a single crystal of polymorph F1 of Na2Li3In2Cu3Ag2Sn4S2O12 at 532 nm and 300 K, with resonance left out. Each panel's two letters are the Cartesian axes along which the incoming and the scattered light are polarised, and each has its own scale. Lines are drawn 6 cm⁻¹ wide.
